# Inelastic neutron scattering: TbPrHf2F14, polymorph S48

The nominal charges in TbPrHf2F14 are Tb +3, Pr +3, Hf +4 and F -1.

The phonons here are calculated in the learned interatomic potential that was used for the structure search.

A neutron that creates a phonon loses that phonon's energy, so the scattering at each momentum transfer Q maps the spectrum. For one mode of angular frequency ω and eigenvector e, the strength is |Σ b·exp(−Q·U·Q/2)·(Q·e)/√m|²·(n + 1)·ħ/(2ω). Σ runs over the primitive cell's N atoms, b is the natural element's coherent scattering length in pymatgen's table, U the atom's mean square displacement, m its mass and n the mode's occupation. The dynamical matrix is taken at Q with the atoms' positions in its phases, so e already holds the phase factor through which the atoms interfere. S(Q, E) is the sum of the strengths in an energy bin, averaged over the directions of Q, and divided by N and by the bin's width. Modes under 0.1 THz are left out.

## Polymorph S48

The phonons are the learned potential's, from a supercell of 3096 atoms. In each of 40 shells of Q, 0.25 1/Å thick, 100 vectors were drawn at random. The table gives S(Q, E) in thousandths of fm² per meV and atom, averaged over ranges of Q in 1/Å. Empty rows are skipped. Below the optical modes the scattering comes from few of the vectors, and is the least sure. Warming fills the low modes, but its thermal factor also weakens every one-phonon line, so the warm spectrum can lie under the cold one at high energies.

| Energy (meV) | 20 K, Q 0 to 2 | 20 K, Q 2 to 4 | 20 K, Q 4 to 6 | 20 K, Q 6 to 8 | 20 K, Q 8 to 10 | 300 K, Q 2 to 10 |
| --- | --- | --- | --- | --- | --- | --- |
| 0.0 to 2.0 | 0.8 | 4.9 | 12.5 | 26.1 | 30.3 | 128.2 |
| 2.0 to 4.1 | 1.4 | 20.4 | 46.1 | 88.4 | 126.2 | 292.1 |
| 4.1 to 6.1 | 1.4 | 23.5 | 46.8 | 91.6 | 123.3 | 223.3 |
| 6.1 to 8.2 | 1.3 | 22.3 | 50.8 | 93.7 | 134.6 | 183.0 |
| 8.2 to 10.2 | 1.8 | 29.4 | 68.7 | 121.1 | 189.3 | 196.0 |
| 10.2 to 12.2 | 2.0 | 32.9 | 76.6 | 141.8 | 208.7 | 185.1 |
| 12.2 to 14.3 | 1.9 | 36.0 | 86.2 | 148.8 | 206.5 | 168.9 |
| 14.3 to 16.3 | 1.9 | 31.5 | 77.1 | 130.9 | 194.4 | 137.0 |
| 16.3 to 18.4 | 1.7 | 29.2 | 72.1 | 117.4 | 172.5 | 113.0 |
| 18.4 to 20.4 | 2.0 | 29.0 | 70.9 | 122.5 | 171.7 | 105.6 |
| 20.4 to 22.4 | 1.5 | 20.8 | 49.4 | 85.3 | 120.7 | 70.0 |
| 22.4 to 24.5 | 1.5 | 21.3 | 52.1 | 88.2 | 124.4 | 69.0 |
| 24.5 to 26.5 | 1.5 | 19.9 | 47.9 | 81.8 | 119.6 | 61.3 |
| 26.5 to 28.6 | 1.8 | 20.2 | 51.3 | 90.8 | 124.0 | 62.0 |
| 28.6 to 30.6 | 2.1 | 18.2 | 45.2 | 83.1 | 111.7 | 53.6 |
| 30.6 to 32.7 | 2.0 | 15.2 | 37.8 | 70.1 | 100.6 | 45.1 |
| 32.7 to 34.7 | 1.9 | 13.4 | 35.0 | 63.2 | 86.0 | 39.4 |
| 34.7 to 36.7 | 2.0 | 11.9 | 30.8 | 53.1 | 79.9 | 34.1 |
| 36.7 to 38.8 | 3.0 | 13.9 | 35.0 | 62.7 | 94.6 | 38.9 |
| 38.8 to 40.8 | 2.5 | 11.1 | 26.9 | 48.7 | 74.2 | 29.9 |
| 40.8 to 42.9 | 3.3 | 12.3 | 32.8 | 57.3 | 85.0 | 34.4 |
| 42.9 to 44.9 | 2.0 | 7.8 | 19.8 | 38.5 | 55.8 | 22.0 |
| 44.9 to 46.9 | 0.9 | 4.2 | 11.3 | 20.7 | 28.4 | 11.6 |
| 46.9 to 49.0 | 0.9 | 5.2 | 13.4 | 23.7 | 36.2 | 14.2 |
| 49.0 to 51.0 | 1.3 | 7.6 | 20.0 | 36.0 | 52.7 | 21.2 |
| 51.0 to 53.1 | 1.3 | 6.0 | 16.6 | 28.7 | 42.2 | 16.6 |
| 53.1 to 55.1 | 2.1 | 11.1 | 31.0 | 54.4 | 79.5 | 31.4 |
| 55.1 to 57.1 | 1.2 | 5.7 | 16.4 | 28.7 | 44.1 | 16.6 |
| 57.1 to 59.2 | 1.2 | 6.6 | 18.3 | 32.0 | 47.1 | 18.5 |
| 59.2 to 61.2 | 0.6 | 4.0 | 11.6 | 19.4 | 28.5 | 11.3 |
| 61.2 to 63.3 | 0.3 | 2.1 | 6.0 | 11.0 | 15.5 | 6.0 |
| 63.3 to 65.3 | 0.1 | 0.2 | 0.7 | 1.4 | 1.3 | 0.7 |
| 65.3 to 67.3 | 0.5 | 2.3 | 5.6 | 10.1 | 14.6 | 5.6 |
| 67.3 to 69.4 | 0.4 | 2.0 | 4.8 | 8.2 | 14.1 | 5.0 |
| 69.4 to 71.4 | 0.6 | 2.4 | 6.3 | 11.3 | 16.3 | 6.2 |
| 71.4 to 73.5 | 0.2 | 0.9 | 2.3 | 3.8 | 5.9 | 2.2 |
| 73.5 to 75.5 | 0.2 | 0.7 | 2.0 | 3.5 | 5.0 | 1.9 |
| 75.5 to 77.5 | 1.7 | 5.2 | 13.7 | 25.9 | 38.0 | 14.0 |
| 77.5 to 79.6 | 0.4 | 0.7 | 2.8 | 4.9 | 7.4 | 2.6 |

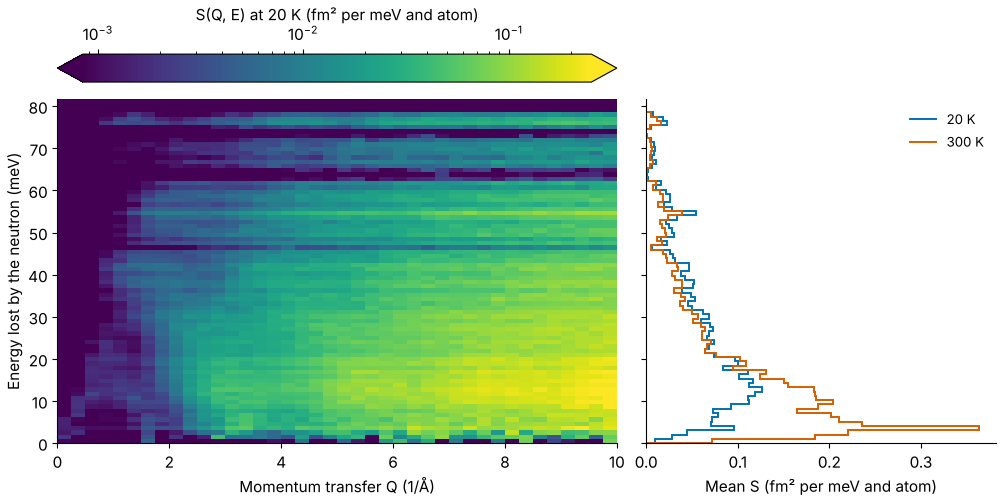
The coherent one-phonon scattering by a powder of S48 at 20 K (left, on a logarithmic scale), and its mean over Q from 2 to 10 1/Å at two temperatures (right). The speckle comes from sampling 100 vectors in each shell of Q.

These are the peaks of the mean spectrum at 20 K. A peak is a bin, 1.02 meV wide, that stands over three combined standard errors above the dip between it and any higher one. The search starts after the first bin that lies wholly above 0.1 THz, and at most the ten highest are listed.

| Energy (meV) | THz | S (fm² per meV and atom) | Standard error of S over ten batches of directions |
| --- | --- | --- | --- |
| 3.6 | 0.86 | 0.0964 | ±0.0030 |
| 12.8 | 3.08 | 0.1263 | ±0.0020 |
| 16.8 | 4.07 | 0.1113 | ±0.0016 |
| 18.9 | 4.56 | 0.1001 | ±0.0015 |
| 24.0 | 5.80 | 0.0745 | ±0.0010 |
| 27.0 | 6.54 | 0.0734 | ±0.0010 |
| 30.1 | 7.28 | 0.0688 | ±0.0010 |
| 34.2 | 8.27 | 0.0536 | ±0.0006 |
| 38.3 | 9.25 | 0.0519 | ±0.0005 |
| 54.6 | 13.20 | 0.0546 | ±0.0006 |

## Limits

The bars cover the sampling alone. Incoherent scattering, absorption, scattering by several phonons and the modes' widths are left out, as is which Q and E an instrument can reach. No separate long-range electric term is added to the phonons, so the splitting of longitudinal from transverse optical modes is missing at Γ and rough near it.
